# Powder patterns and thermal motion: PoGeO3, polymorph S7

DFT here is VASP in r²SCAN+rVV10.

The nominal charges in PoGeO3 are Po +2, Ge +4 and O -2.

The potential here is PET-MAD (pet-mad-s v1.6.0), an open one that learned r²SCAN and covers these elements. It has no spin–orbit coupling, and no bar covers that. Po is given a mass of 208.98, and the heat and damage of radioactive decay are left out.

A powder pattern is how a laboratory would recognise the phase. The lines' places follow from the cell by Bragg's law, λ = 2d sin θ, and their strengths from the structure factor F = Σ f·exp(−2π² g·U·g)·exp(2πi g·r), summed over the atoms. Here g is the reciprocal vector of length 1/d, r an atom's place, U its tensor of mean square displacements, and f its scattering strength. For X-rays f starts at the atomic number and falls with sin θ/λ, and for neutrons it's a fixed length, which doesn't grow with the atomic number. Both come from standard tables for neutral, natural atoms. The wavelength is set to λ = 1.5406 Å (copper Kα₁) throughout.

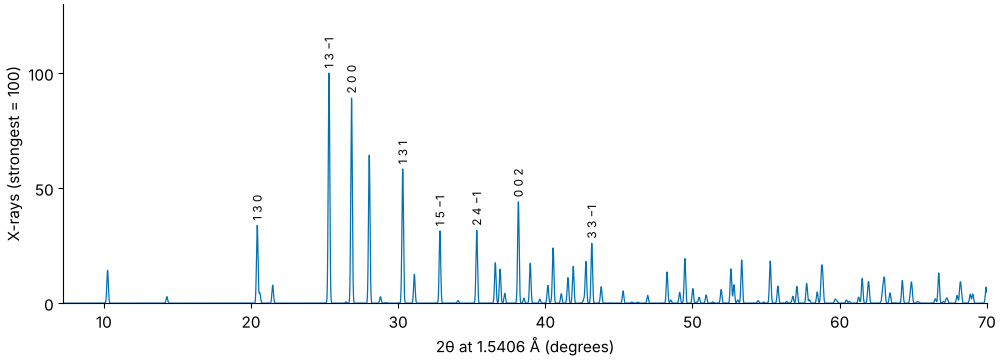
The calculated powder pattern of S7, for X-rays. Lines are given a full width of 0.12°, and some strong peaks are labelled, in the conventional cell of S7, by the reflection that adds the most at their top.

## Polymorph S7

DFT's static cell, in Cc, has a = 6.855, b = 17.177 and c = 4.879 Å, with α = 90.0°, β = 105.2° and γ = 90.0°. The thermal strain comes from PET-MAD's phonons in twelve strained cells. To first order it is the elastic compliance times Σ E·γ/V, where E is a mode's energy with its zero-point part, γ its Grüneisen tensor and V the volume. At 300 K that gives 0.56%, 0.37% and 0.27% along a, b and c. The cell then has a = 6.893, b = 17.241 and c = 4.892 Å, with α = 90.0°, β = 105.6° and γ = 90.0°, which is 1.0% larger in volume. The fractional coordinates are left as DFT's.

### Thermal motion

An atom of mass m has U = Σ E·e·e*/(m·ω²), averaged over the mesh's wave vectors and summed over the branches, where E is a mode's energy with its zero-point part and e the atom's part of its eigenvector. These come from PET-MAD's harmonic phonons, on a mesh of 12×10×6. A finite mesh misses a little of the longest waves' motion. At 300 K the distinct sites have the following, in Å², with B = 8π²U for the mean.

| Element and Wyckoff letter | x | y | z | Least U | Middle | Greatest | Mean U | B |
| --- | --- | --- | --- | --- | --- | --- | --- | --- |
| O a | 0.8531 | 0.0422 | 0.8649 | 0.0044 | 0.0053 | 0.0060 | 0.0052 | 0.41 |
| O a | 0.6573 | 0.3812 | 0.6330 | 0.0045 | 0.0049 | 0.0087 | 0.0061 | 0.48 |
| O a | 0.6697 | 0.2965 | 0.1672 | 0.0045 | 0.0078 | 0.0137 | 0.0087 | 0.68 |
| O a | 0.3305 | 0.2964 | 0.3333 | 0.0047 | 0.0064 | 0.0114 | 0.0075 | 0.59 |
| O a | 0.3431 | 0.3812 | 0.8678 | 0.0046 | 0.0049 | 0.0089 | 0.0061 | 0.48 |
| O a | 0.1476 | 0.0422 | 0.6359 | 0.0044 | 0.0053 | 0.0062 | 0.0053 | 0.42 |
| Ge a | 0.5004 | 0.4573 | 0.7505 | 0.0029 | 0.0046 | 0.0051 | 0.0042 | 0.33 |
| Ge a | 0.0004 | 0.1307 | 0.7503 | 0.0037 | 0.0043 | 0.0043 | 0.0041 | 0.32 |
| Po a | 0.4991 | 0.2210 | 0.7481 | 0.0047 | 0.0070 | 0.0098 | 0.0071 | 0.56 |
| Po a | 0.5004 | 0.1027 | 0.2498 | 0.0064 | 0.0081 | 0.0096 | 0.0080 | 0.64 |

| T (K) | Mean U of O | Mean U of Ge | Mean U of Po |
| --- | --- | --- | --- |
| 0 | 0.0029 | 0.0011 | 0.0011 |
| 100 | 0.0036 | 0.0018 | 0.0027 |
| 200 | 0.0049 | 0.0029 | 0.0051 |
| 300 | 0.0065 | 0.0041 | 0.0076 |
| 400 | 0.0082 | 0.0054 | 0.0101 |
| 600 | 0.0118 | 0.0080 | 0.0151 |
| 900 | 0.0174 | 0.0119 | 0.0226 |

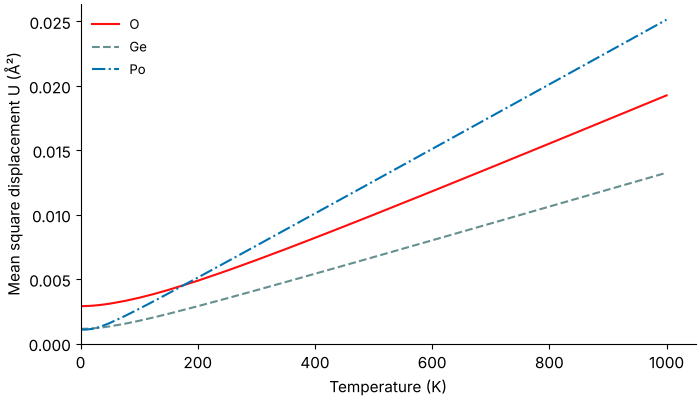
The harmonic mean square displacement along one direction in S7, averaged over directions and over each element's atoms. What remains at 0 K is zero-point motion.

### The strongest X-ray line, worked through

For 1 3 −1, d = 3.5174 Å, so 2θ = 25.30° and sin θ/λ = 0.1421 per Å. Each element's sum is over its atoms in the calculated cell of 20, and holds their phases and thermal factors.

| Element | f (electrons) | Sum, real part | Imaginary part |
| --- | --- | --- | --- |
| O | 6.60 | −0.300 | −0.003 |
| Ge | 27.81 | 0.188 | 0.000 |
| Po | 75.79 | −3.529 | −0.016 |

Adding f times each sum gives |F| = 264.2 electrons. The line's strength is |F|² times the number of equivalent reflections, 4, times the Lorentz and polarisation factor (1 + cos²2θ)/(sin²θ·cos θ) = 38.8.

### Lines

From 2θ = 3.1° to 70°, 84 distinct reflections reach 1% of the strongest for X-rays. Reflections that overlap are listed apart.

| h k l | d (Å) | 2θ (°) | Equivalents | X-ray F (electrons) | X-ray strength (strongest = 100) |
| --- | --- | --- | --- | --- | --- |
| 0 2 0 | 8.6204 | 10.25 | 2 | 56.0 | 14.3 |
| 1 1 0 | 6.1961 | 14.28 | 4 | 24.6 | 2.8 |
| 1 3 0 | 4.3451 | 20.42 | 4 | 122.9 | 33.8 |
| 0 4 0 | 4.3102 | 20.59 | 2 | 47.8 | 2.5 |
| 1 1 −1 | 4.3069 | 20.61 | 4 | 30.1 | 2.0 |
| 0 2 1 | 4.1346 | 21.47 | 4 | 62.2 | 7.8 |
| 1 3 −1 | 3.5174 | 25.30 | 4 | 264.2 | 100.0 |
| 2 0 0 | 3.3200 | 26.83 | 2 | 375.5 | 89.2 |
| 0 4 1 | 3.1803 | 28.03 | 4 | 236.2 | 64.3 |
| 2 2 0 | 3.0980 | 28.79 | 4 | 50.8 | 2.8 |
| 2 2 −1 | 2.9504 | 30.27 | 4 | 61.8 | 3.7 |
| 1 3 1 | 2.9465 | 30.31 | 4 | 238.8 | 55.7 |
| 0 6 0 | 2.8735 | 31.10 | 2 | 164.4 | 12.5 |
| 1 5 −1 | 2.7252 | 32.84 | 4 | 195.6 | 31.4 |
| 2 4 0 | 2.6300 | 34.06 | 4 | 38.7 | 1.1 |
| 2 4 −1 | 2.5379 | 35.34 | 4 | 212.8 | 31.7 |
| 0 6 1 | 2.4532 | 36.60 | 4 | 164.6 | 17.6 |
| 1 5 1 | 2.4324 | 36.92 | 4 | 152.4 | 14.8 |
| 1 1 −2 | 2.4123 | 37.24 | 4 | 82.3 | 4.2 |
| 0 0 2 | 2.3560 | 38.17 | 2 | 386.3 | 44.1 |
| 2 2 1 | 2.3340 | 38.54 | 4 | 61.1 | 2.2 |
| 1 7 0 | 2.3091 | 38.97 | 4 | 175.2 | 17.3 |
| 0 2 2 | 2.2726 | 39.63 | 4 | 56.4 | 1.7 |
| 1 3 −2 | 2.2430 | 40.17 | 4 | 121.0 | 7.7 |
| 2 0 −2 | 2.2240 | 40.53 | 2 | 304.3 | 24.0 |
| 3 1 0 | 2.1953 | 41.08 | 4 | 90.1 | 4.1 |
| 2 6 0 | 2.1726 | 41.53 | 4 | 150.6 | 11.1 |
| 0 8 0 | 2.1551 | 41.89 | 2 | 87.6 | 1.8 |
| 1 7 −1 | 2.1547 | 41.89 | 4 | 164.6 | 13.0 |
| 2 2 −2 | 2.1534 | 41.92 | 4 | 51.5 | 1.3 |
| 2 6 −1 | 2.1198 | 42.62 | 4 | 59.5 | 1.6 |
| 2 4 1 | 2.1131 | 42.76 | 4 | 198.6 | 18.1 |
| 3 3 −1 | 2.0945 | 43.16 | 4 | 240.8 | 26.0 |
| 3 3 0 | 2.0654 | 43.80 | 4 | 124.9 | 6.8 |
| 1 7 1 | 2.0009 | 45.28 | 4 | 115.0 | 5.3 |
| 1 3 2 | 1.9336 | 46.95 | 4 | 95.1 | 3.4 |
| 3 5 −1 | 1.8839 | 48.27 | 4 | 197.2 | 13.6 |
| 3 1 −2 | 1.8745 | 48.53 | 4 | 62.4 | 1.3 |
| 2 6 1 | 1.8529 | 49.13 | 4 | 118.3 | 4.7 |
| 1 9 0 | 1.8405 | 49.48 | 4 | 242.5 | 19.4 |
| 0 6 2 | 1.8219 | 50.02 | 4 | 140.2 | 6.3 |
| 2 8 0 | 1.8075 | 50.45 | 4 | 90.1 | 2.6 |
| 3 3 −2 | 1.7916 | 50.93 | 4 | 107.7 | 3.6 |
| 2 6 −2 | 1.7587 | 51.95 | 4 | 137.2 | 5.6 |
| 3 3 1 | 1.7382 | 52.61 | 4 | 227.8 | 14.9 |
| 1 7 −2 | 1.7321 | 52.81 | 4 | 167.9 | 8.0 |
| 0 10 0 | 1.7241 | 53.08 | 2 | 100.2 | 1.4 |
| 2 0 2 | 1.7161 | 53.34 | 2 | 368.0 | 18.8 |
| 3 7 −1 | 1.6608 | 55.27 | 4 | 175.3 | 7.9 |
| 4 0 0 | 1.6600 | 55.30 | 2 | 296.8 | 11.3 |
| 3 7 0 | 1.6462 | 55.80 | 4 | 171.6 | 7.4 |
| 0 10 1 | 1.6191 | 56.82 | 4 | 111.8 | 3.0 |
| 3 5 1 | 1.6120 | 57.09 | 4 | 173.6 | 7.2 |
| 4 4 −1 | 1.5950 | 57.76 | 4 | 188.8 | 8.3 |
| 0 8 2 | 1.5901 | 57.95 | 4 | 78.0 | 1.4 |
| 1 7 2 | 1.5771 | 58.48 | 4 | 146.9 | 4.9 |
| 4 0 −2 | 1.5701 | 58.76 | 2 | 341.4 | 13.0 |
| 1 3 −3 | 1.5679 | 58.85 | 4 | 211.5 | 9.9 |
| 2 8 −2 | 1.5476 | 59.70 | 4 | 85.3 | 1.6 |
| 2 10 0 | 1.5300 | 60.46 | 4 | 82.1 | 1.4 |
| 2 10 −1 | 1.5112 | 61.29 | 4 | 113.6 | 2.6 |
| 1 9 −2 | 1.5059 | 61.53 | 4 | 231.1 | 10.8 |
| 3 7 −2 | 1.4972 | 61.93 | 4 | 158.5 | 5.0 |
| 2 4 −3 | 1.4960 | 61.98 | 4 | 173.5 | 6.0 |
| 0 4 3 | 1.4757 | 62.93 | 4 | 180.6 | 6.2 |
| 4 6 −1 | 1.4738 | 63.02 | 4 | 94.1 | 1.7 |
| 1 5 −3 | 1.4735 | 63.04 | 4 | 173.4 | 5.7 |
| 2 6 2 | 1.4733 | 63.05 | 4 | 130.6 | 3.3 |
| 3 7 1 | 1.4655 | 63.42 | 4 | 153.5 | 4.4 |
| 3 9 0 | 1.4484 | 64.26 | 4 | 232.0 | 9.9 |
| 4 6 0 | 1.4373 | 64.81 | 4 | 126.1 | 2.9 |
| 0 12 0 | 1.4367 | 64.84 | 2 | 163.7 | 2.4 |
| 3 3 −3 | 1.4356 | 64.90 | 4 | 191.1 | 6.5 |
| 2 10 1 | 1.4050 | 66.50 | 4 | 104.9 | 1.9 |
| 1 9 2 | 1.4007 | 66.73 | 4 | 209.4 | 7.4 |
| 1 3 3 | 1.4005 | 66.74 | 4 | 185.4 | 5.8 |
| 0 10 2 | 1.3913 | 67.24 | 4 | 88.3 | 1.3 |
| 3 3 2 | 1.3899 | 67.31 | 4 | 100.1 | 1.7 |
| 4 6 −2 | 1.3778 | 67.99 | 4 | 124.0 | 2.5 |
| 0 12 1 | 1.3742 | 68.18 | 4 | 208.2 | 7.0 |
| 4 4 1 | 1.3730 | 68.26 | 4 | 169.8 | 4.6 |
| 3 5 −3 | 1.3621 | 68.88 | 4 | 139.4 | 3.1 |
| 1 7 −3 | 1.3592 | 69.05 | 4 | 157.3 | 3.9 |
| 3 9 −2 | 1.3438 | 69.95 | 4 | 213.9 | 7.0 |

## Limits

Texture, absorption, anomalous scattering and diffuse scattering are left out. As relaxed in the potential, S7 has only the symmetry P1 within the tolerance used, so tensors' entries that DFT's Cc forbids, and small differences between its equal sites, shouldn't be trusted. This potential isn't exactly invariant under rotation, so that need not be a real distortion. No separate long-range electric term is added to the phonons, so the splitting of longitudinal from transverse optical modes is missing at Γ and rough near it. No neutron scattering length is tabulated for Po in pymatgen, so there is no neutron pattern. The thermal strain of S7 has less symmetry than DFT's Cc, and is averaged over that group. The part left out reaches 0.24% in one direction, against 0.69% for the whole strain, and would split some lines if it were real.


The expansion behind the warm cell proved to hang on the size of the strains used to find it, so that cell and its lines' angles
  are rough.